# The vibrations of KTlV6Ag2Au2O18

The nominal charges in KTlV6Ag2Au2O18 are K +1, Tl +1, V +5, Ag +1, Au +1 and O -2. These are the harmonic vibrations of its low states, in a learned interatomic potential.

## S1, at 0.0 meV/atom

Harmonic phonons, in a supercell of 60 atoms: the mean frequency is 10.55 THz and the highest 28.90 THz.
This small supercell only interpolates most wave vectors, so imaginary modes in it are weak evidence of instability. They came out at q = (0.5, 0.5, 0), 1.14i THz (its cell is too large to follow); q = (0.5, 0.5, 0.5), 0.93i THz (its cell is too large to follow); q = (0.5, 0, 0.5), 0.69i THz (its cell is too large to follow); q = (0.5, 0, 0), 0.54i THz (its cell is too large to follow).
On the mesh, 0.6% of the modes came out below 0.3i THz. Imaginary modes count as real in what follows.
The zero-point energy is 65.5 meV/atom. The vibrational free energy is 26.1 meV/atom at 300 K and -212.3 at 900 K, with entropies of 2.94 and 5.86 k per atom.

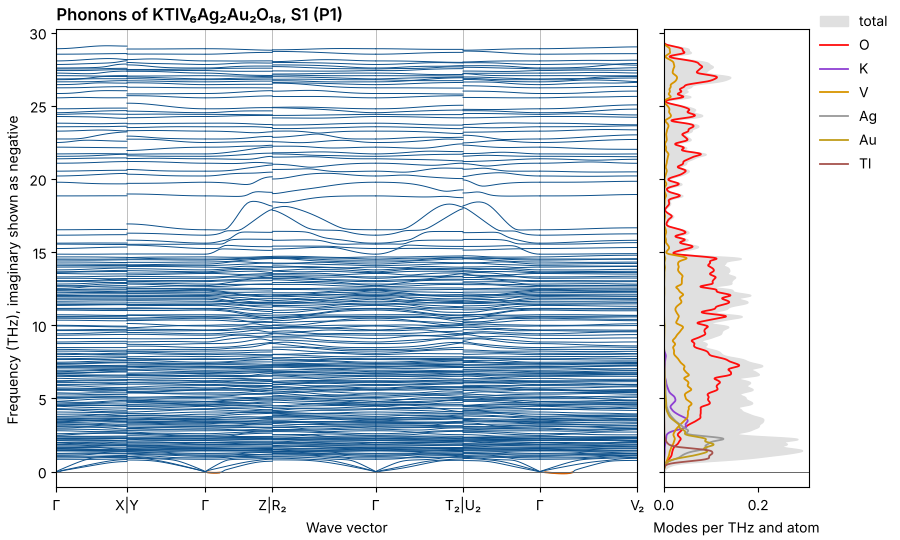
The phonon dispersion of S1, the lowest state, and its density of states by element, from finite displacements in a supercell of 480 atoms in the learned potential, with no splitting of longitudinal and transverse optical modes at Γ. A branch dips to 0.13i THz, but only where it is interpolated: at the wave vectors that the supercell holds, none is imaginary. The search's smaller supercell had given 1.14i THz at q = (0.5, 0.5, 0), which this one doesn't bear out. The top tenth of the frequency range, which ends near 29.1 THz, is 78% O and 22% V by kinetic energy, and the lowest 15% of the modes are 31% Au, 30% Ag and 22% Tl.

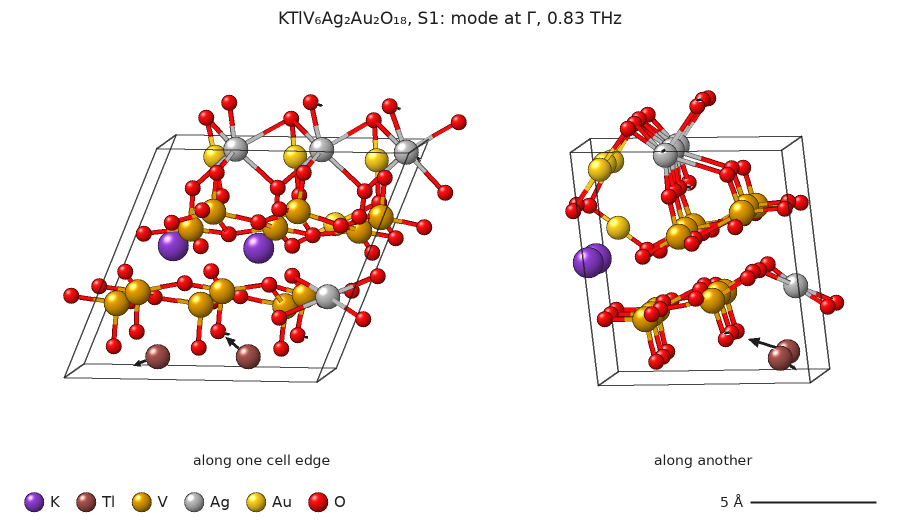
The lowest optical mode at Γ, in S1: 0.83 THz (28 cm⁻¹). By kinetic energy it is 87% Tl. The arrows give the atoms' displacements, much enlarged and seen along two edges of the cell. Those under 15% of the largest are left out.

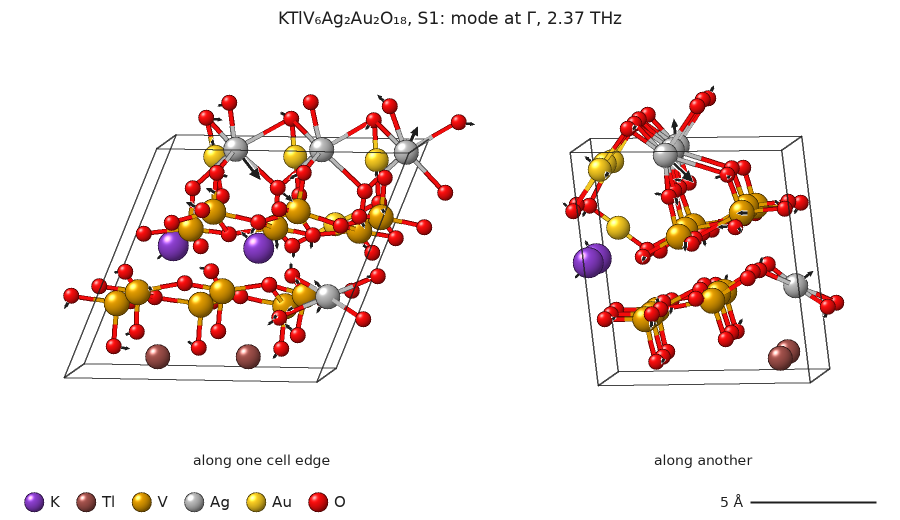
The mode at Γ in which Ag carries most of the motion, in S1: 2.37 THz (79 cm⁻¹). By kinetic energy it is 69% Ag and 11% Au. The arrows give the atoms' displacements, much enlarged and seen along two edges of the cell. Those under 15% of the largest are left out.

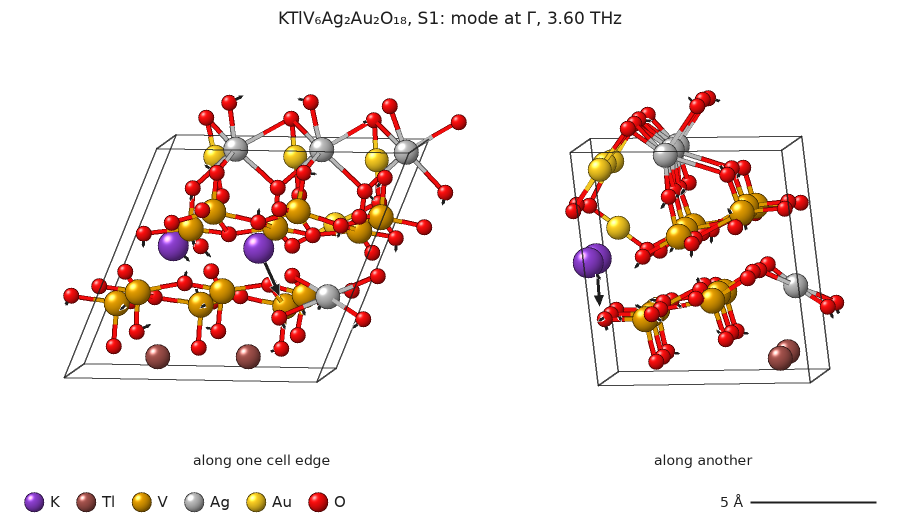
The mode at Γ in which K carries most of the motion, in S1: 3.60 THz (120 cm⁻¹). By kinetic energy it is 55% K, 20% O and 12% V. The arrows give the atoms' displacements, much enlarged and seen along two edges of the cell. Those under 15% of the largest are left out.

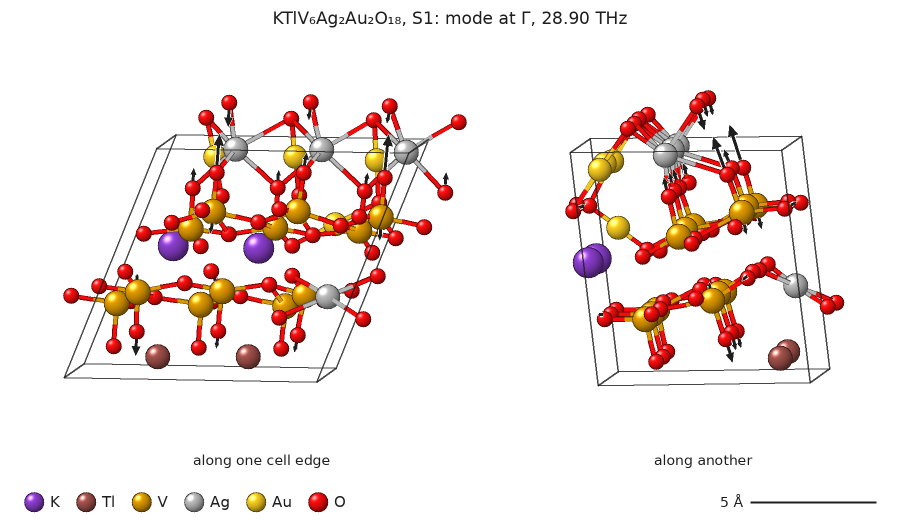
The highest mode at Γ, in S1: 28.90 THz (964 cm⁻¹). By kinetic energy it is 75% O and 25% V. The arrows give the atoms' displacements, much enlarged and seen along two edges of the cell. Those under 15% of the largest are left out.

## S5, at +1.9 meV/atom

Harmonic phonons, in a supercell of 120 atoms: the mean frequency is 10.57 THz and the highest 28.88 THz.
This small supercell only interpolates most wave vectors, so imaginary modes in it are weak evidence of instability. They came out at q = (0.5, 0, 0), 2.59i THz (its cell is too large to follow); q = (0.5, 0.5, 0), 2.22i THz (its cell is too large to follow); q = (0.5, 0, 0.5), 0.60i THz (its cell is too large to follow); q = (0, 0.5, 0), 0.47i THz (its cell is too large to follow).
On the mesh, 0.4% of the modes came out below 0.3i THz. Imaginary modes count as real in what follows.
The zero-point energy is 65.6 meV/atom. The vibrational free energy is 27.0 meV/atom at 300 K and -209.7 at 900 K, with entropies of 2.91 and 5.83 k per atom.

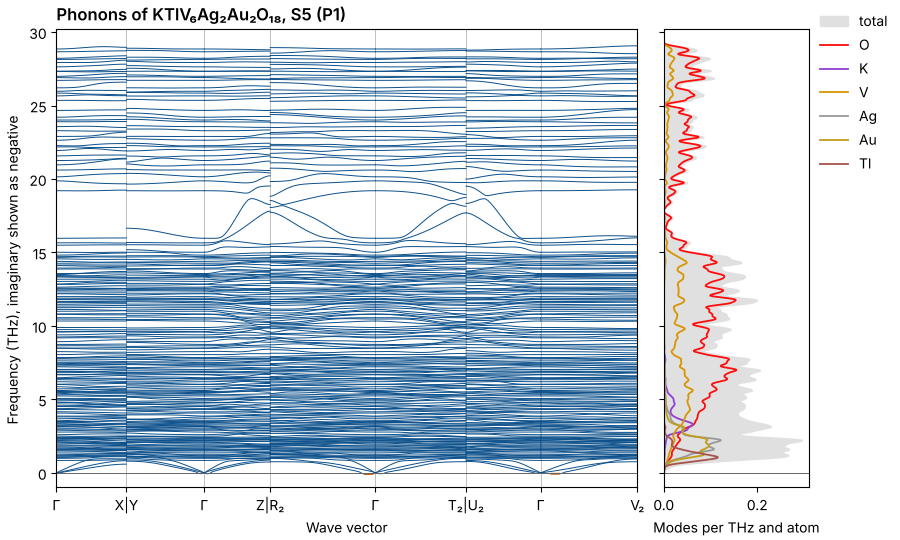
The phonon dispersion of S5, at +1.9 meV/atom, and its density of states by element, from finite displacements in a supercell of 480 atoms in the learned potential, with no splitting of longitudinal and transverse optical modes at Γ. No branch is imaginary by more than 0.1i THz. The search's smaller supercell had given 2.59i THz at q = (0.5, 0, 0), which this one doesn't bear out. The top tenth of the frequency range, which ends near 29.1 THz, is 78% O and 22% V by kinetic energy, and the lowest 15% of the modes are 31% Ag, 31% Au and 21% Tl.

## S13, at +3.5 meV/atom

Harmonic phonons, in a supercell of 120 atoms: the mean frequency is 10.52 THz and the highest 28.53 THz.
This small supercell only interpolates most wave vectors, so imaginary modes in it are weak evidence of instability. They came out at q = (0.5, 0, 0), 2.92i THz (its cell is too large to follow); q = (0.5, 0.5, 0), 2.30i THz (its cell is too large to follow).
On the mesh, 0.4% of the modes came out below 0.3i THz. Imaginary modes count as real in what follows.
The zero-point energy is 65.3 meV/atom. The vibrational free energy is 25.9 meV/atom at 300 K and -212.9 at 900 K, with entropies of 2.95 and 5.87 k per atom.

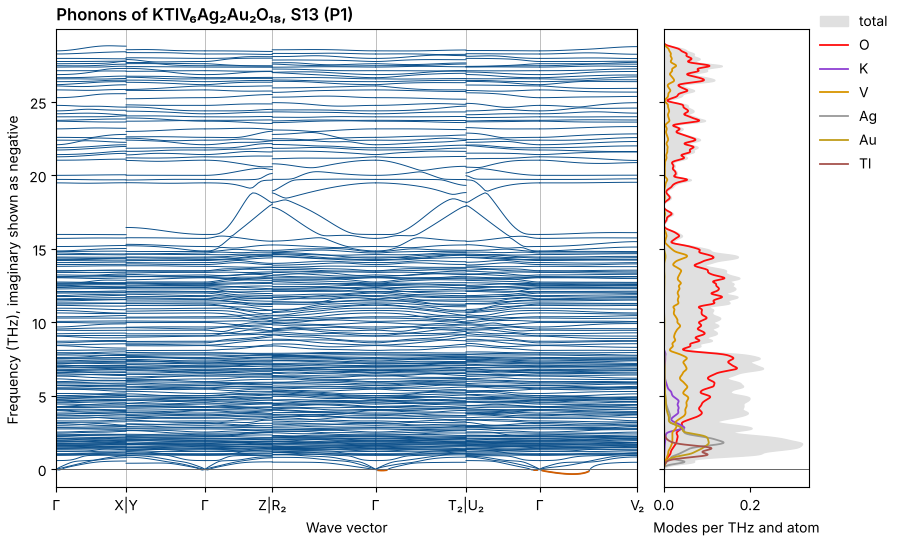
The phonon dispersion of S13, at +3.5 meV/atom, and its density of states by element, from finite displacements in a supercell of 480 atoms in the learned potential, with no splitting of longitudinal and transverse optical modes at Γ. A branch dips to 0.33i THz, but only where it is interpolated: at the wave vectors that the supercell holds, none is imaginary. The search's smaller supercell had given 2.92i THz at q = (0.5, 0, 0), which this one doesn't bear out. The top tenth of the frequency range, which ends near 28.8 THz, is 78% O and 22% V by kinetic energy, and the lowest 15% of the modes are 32% Ag, 31% Au and 22% Tl.
